# Inelastic neutron scattering: MnSnOF6, polymorph S4

The nominal charges in MnSnOF6 are Mn +4, Sn +4, O -2 and F -1.

The phonons here are calculated in the learned interatomic potential that was used for the structure search.

A neutron that creates a phonon loses that phonon's energy, so the scattering at each momentum transfer Q maps the spectrum. For one mode of angular frequency ω and eigenvector e, the strength is |Σ b·exp(−Q·U·Q/2)·(Q·e)/√m|²·(n + 1)·ħ/(2ω). Σ runs over the primitive cell's N atoms, b is the natural element's coherent scattering length in pymatgen's table, U the atom's mean square displacement, m its mass and n the mode's occupation. The dynamical matrix is taken at Q with the atoms' positions in its phases, so e already holds the phase factor through which the atoms interfere. S(Q, E) is the sum of the strengths in an energy bin, averaged over the directions of Q, and divided by N and by the bin's width. Modes under 0.1 THz are left out.

## Polymorph S4

The phonons are the learned potential's, from a supercell of 3024 atoms. In each of 40 shells of Q, 0.25 1/Å thick, 100 vectors were drawn at random. The table gives S(Q, E) in thousandths of fm² per meV and atom, averaged over ranges of Q in 1/Å. Empty rows are skipped. Below the optical modes the scattering comes from few of the vectors, and is the least sure. Warming fills the low modes, but its thermal factor also weakens every one-phonon line, so the warm spectrum can lie under the cold one at high energies.

| Energy (meV) | 20 K, Q 0 to 2 | 20 K, Q 2 to 4 | 20 K, Q 4 to 6 | 20 K, Q 6 to 8 | 20 K, Q 8 to 10 | 300 K, Q 2 to 10 |
| --- | --- | --- | --- | --- | --- | --- |
| 0.0 to 2.6 | 0.4 | 1.9 | 8.1 | 15.5 | 48.4 | 83.4 |
| 2.6 to 5.2 | 0.7 | 9.5 | 28.3 | 45.7 | 66.7 | 125.8 |
| 5.2 to 7.8 | 1.8 | 30.1 | 89.5 | 138.0 | 174.3 | 238.5 |
| 7.8 to 10.4 | 3.7 | 70.2 | 179.7 | 308.6 | 410.1 | 390.0 |
| 10.4 to 13.0 | 3.2 | 52.4 | 137.3 | 242.8 | 314.3 | 245.2 |
| 13.0 to 15.6 | 3.1 | 45.2 | 114.8 | 195.5 | 253.1 | 171.6 |
| 15.6 to 18.3 | 2.5 | 25.6 | 73.1 | 124.1 | 155.5 | 91.7 |
| 18.3 to 20.9 | 3.6 | 42.2 | 108.7 | 183.3 | 237.0 | 126.6 |
| 20.9 to 23.5 | 4.8 | 35.5 | 91.7 | 152.2 | 212.7 | 101.8 |
| 23.5 to 26.1 | 5.8 | 29.1 | 75.6 | 130.1 | 183.1 | 82.6 |
| 26.1 to 28.7 | 2.2 | 9.0 | 23.0 | 39.9 | 55.8 | 24.8 |
| 28.7 to 31.3 | 6.3 | 24.9 | 59.4 | 110.4 | 152.1 | 61.6 |
| 31.3 to 33.9 | 5.6 | 20.1 | 45.7 | 85.2 | 125.8 | 48.2 |
| 33.9 to 36.5 | 2.2 | 10.8 | 24.9 | 48.9 | 66.9 | 26.8 |
| 36.5 to 39.1 | 1.0 | 6.1 | 12.4 | 25.0 | 34.3 | 13.7 |
| 39.1 to 41.7 | 0.1 | 0.7 | 1.0 | 2.6 | 4.3 | 1.5 |
| 57.4 to 60.0 | 0.1 | 3.6 | 11.1 | 17.1 | 25.3 | 9.7 |
| 60.0 to 62.6 | 0.3 | 5.7 | 17.2 | 33.1 | 41.6 | 16.4 |
| 62.6 to 65.2 | 0.3 | 3.2 | 8.0 | 13.5 | 20.7 | 7.6 |
| 65.2 to 67.8 | 0.1 | 0.7 | 1.9 | 4.1 | 5.5 | 2.0 |
| 67.8 to 70.4 | 0.5 | 3.8 | 10.4 | 16.2 | 27.3 | 9.4 |
| 70.4 to 73.0 | 1.4 | 7.4 | 19.4 | 31.2 | 50.5 | 17.4 |
| 73.0 to 75.6 | 0.1 | 0.5 | 1.3 | 2.3 | 3.6 | 1.2 |
| 75.6 to 78.2 | 0.6 | 2.9 | 7.1 | 11.6 | 19.0 | 6.6 |
| 78.2 to 80.9 | 1.6 | 5.4 | 13.0 | 23.0 | 36.0 | 12.1 |
| 80.9 to 83.5 | 0.6 | 1.8 | 4.6 | 8.0 | 12.5 | 4.1 |
| 200.8 to 203.4 | 0.2 | 2.2 | 3.2 | 4.5 | 9.5 | 2.2 |

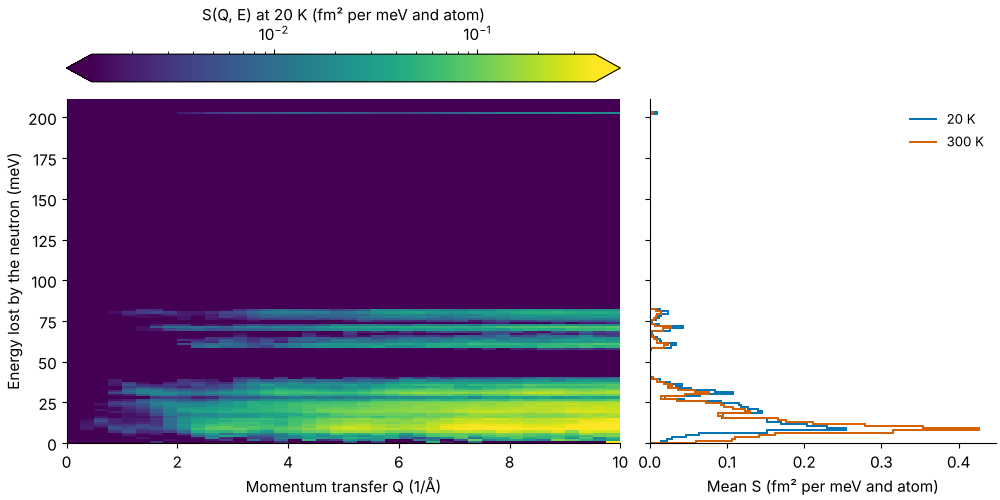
The coherent one-phonon scattering by a powder of S4 at 20 K (left, on a logarithmic scale), and its mean over Q from 2 to 10 1/Å at two temperatures (right). The speckle comes from sampling 100 vectors in each shell of Q.

These are the peaks of the mean spectrum at 20 K. A peak is a bin, 1.30 meV wide, that stands over three combined standard errors above the dip between it and any higher one. The search starts after the first bin that lies wholly above 0.1 THz, and at most the ten highest are listed.

| Energy (meV) | THz | S (fm² per meV and atom) | Standard error of S over ten batches of directions |
| --- | --- | --- | --- |
| 8.5 | 2.05 | 0.2544 | ±0.0038 |
| 18.9 | 4.57 | 0.1459 | ±0.0015 |
| 30.6 | 7.41 | 0.1085 | ±0.0016 |
| 35.9 | 8.67 | 0.0421 | ±0.0007 |
| 60.6 | 14.66 | 0.0344 | ±0.0013 |
| 71.1 | 17.19 | 0.0427 | ±0.0008 |
| 80.2 | 19.39 | 0.0241 | ±0.0005 |
| 202.8 | 49.04 | 0.0097 | ±0.0001 |

## Limits

As a test, six supercells were drawn from the harmonic phonons' own distribution of displacements, with zero-point motion. This is the rms force that the harmonic constants miss in them, as a share of the whole, at the first of 100, 300 and 600 K where it passes 40%. The test's supercell is smaller than the phonons', and has harmonic constants of its own. A large share need not shift an element's mean frequency much.

| T (K) | All atoms of S4 | O | F | Mn | Sn |
| --- | --- | --- | --- | --- | --- |
| 100 | 44% | 62% | 17% | 25% | 20% |

The bars cover the sampling alone. Incoherent scattering, absorption, scattering by several phonons and the modes' widths are left out, as is which Q and E an instrument can reach. In S4 44% of the rms force at 100 K isn't harmonic, so its values at that temperature and above are rough. No separate long-range electric term is added to the phonons, so the splitting of longitudinal from transverse optical modes is missing at Γ and rough near it. The potential has no spins, and magnetic scattering is left out.
